# Charges and bonding: Mg2SbP3O12, polymorph F1

The nominal charges in Mg2SbP3O12 are Mg +2, Sb +5, P +5 and O -2.

Values are for ordering F1-1 (P-1) alone. It stands for 100% of this polymorph's weight at 300 K, which includes any orderings that have no DFT of their own or relax to nearly the same structure.

Bader's analysis divides space at the surfaces across which the electron density has no gradient, so that each nucleus has a basin. The basins were found in the density of all electrons, rebuilt from the projector-augmented waves, with the weights of Yu and Trinkle in critic2. The smooth valence density was then added up in them, since a grid can't resolve the cusps at the nuclei.

The cell has 36 atoms, and these vectors in Å, which fix the axes x, y and z and all fractional coordinates: a₁ = (7.8080, -0.0232, 0.0108); a₂ = (-3.7590, 6.9589, 0.0199); a₃ = (-0.1514, -4.0148, 7.2683). The density is that of r²SCAN+rVV10 in VASP at 600 eV, on a 3×3×3 mesh of k-points, and is tabulated on a grid of 144×144×144 points.

```
       N       E                     dE             d eps       ncg     rms          rms(c)
DAV:   1    -0.346916552965E+03   -0.34692E+03   -0.75505E+00  7608   0.250E+01    0.408E+00
DAV:   2    -0.346803953115E+03    0.11260E+00   -0.56536E-01  7544   0.813E+00    0.226E+00
DAV:   3    -0.346802546651E+03    0.14065E-02   -0.16097E-01  7792   0.356E+00    0.129E+00
DAV:   4    -0.346801698321E+03    0.84833E-03   -0.18602E-02  7568   0.114E+00    0.611E-01
DAV:   5    -0.346801966863E+03   -0.26854E-03   -0.20330E-03  7640   0.589E-01    0.975E-02
DAV:   6    -0.346801826905E+03    0.13996E-03   -0.40359E-04  7320   0.244E-01    0.106E-01
DAV:   7    -0.346801825857E+03    0.10483E-05   -0.57329E-05  4400   0.445E-02
   1 F= -.34680183E+03 E0= -.34680183E+03  d E =-.462480E-27
```

This is critic2's table, with the atoms in order of atomic number. Volumes are in bohr³, each of 0.14818 Å³. The last column has the valence electrons in each basin, and the columns cp, ncp and mult, which label the sites, aren't used. Nor are Pop and Lap, the sums of the whole density and its Laplacian, which the cusps spoil.

```
* Integrated atomic properties
# Integrable properties 1 to 4
# Id   cp   ncp   Name  Z   mult     Volume            Pop             Lap          electrons
  1    1    1      O    8   --   9.16756281E+01  9.47815141E+00  2.59615571E+00  7.43988671E+00
  2    2    2      O    8   --   9.10836486E+01  9.44895116E+00  2.49148054E+00  7.44601853E+00
  3    3    3      O    8   --   9.15276060E+01  9.50950340E+00  3.54296690E+00  7.45600708E+00
  4    4    4      O    8   --   1.01309481E+02  9.59978706E+00  2.17132721E+00  7.55054447E+00
  5    5    5      O    8   --   1.02966765E+02  9.54323935E+00  1.33041968E+00  7.51732577E+00
  6    6    6      O    8   --   1.03653583E+02  9.55218850E+00 -1.93729337E+00  7.53028744E+00
  7    7    7      O    8   --   9.55354436E+01  9.55268755E+00  5.07249940E+00  7.53537522E+00
  8    8    8      O    8   --   8.67020831E+01  9.42737474E+00  6.90517291E-01  7.42159434E+00
  9    9    9      O    8   --   1.01304025E+02  9.58048194E+00  2.54500724E+00  7.55006530E+00
  10   10   10     O    8   --   9.22601502E+01  9.48158880E+00 -9.97633667E-01  7.44993813E+00
  11   11   9      O    8   --   1.01304025E+02  9.58048194E+00  2.54500724E+00  7.55006530E+00
  12   12   10     O    8   --   9.22601502E+01  9.48158880E+00 -9.97633667E-01  7.44993813E+00
  13   13   11     O    8   --   1.01490147E+02  9.55714073E+00  6.21530860E+00  7.53034951E+00
  14   14   11     O    8   --   1.01490147E+02  9.55714073E+00  6.21530860E+00  7.53034951E+00
  15   15   12     O    8   --   8.67934999E+01  9.42403448E+00 -1.73641518E+00  7.42210499E+00
  16   16   12     O    8   --   8.67934999E+01  9.42403448E+00 -1.73641518E+00  7.42210499E+00
  17   17   3      O    8   --   9.15276060E+01  9.50950340E+00  3.54296690E+00  7.45600708E+00
  18   18   4      O    8   --   1.01309481E+02  9.59978706E+00  2.17132721E+00  7.55054447E+00
  19   19   1      O    8   --   9.16756281E+01  9.47815141E+00  2.59615571E+00  7.43988671E+00
  20   20   2      O    8   --   9.10836486E+01  9.44895116E+00  2.49148054E+00  7.44601853E+00
  21   21   6      O    8   --   1.03653583E+02  9.55218850E+00 -1.93729337E+00  7.53028744E+00
  22   22   5      O    8   --   1.02966765E+02  9.54323935E+00  1.33041968E+00  7.51732577E+00
  23   23   8      O    8   --   8.67020831E+01  9.42737474E+00  6.90517291E-01  7.42159434E+00
  24   24   7      O    8   --   9.55354436E+01  9.55268755E+00  5.07249940E+00  7.53537522E+00
  25   25   13     Mg   12  --   3.36974471E+01  1.02536797E+01 -2.74046282E+00  2.80653289E-01
  26   26   14     Mg   12  --   3.35034231E+01  1.07973078E+01 -1.43166005E+01  2.84474767E-01
  27   27   15     Mg   12  --   3.13798431E+01  1.08003085E+01 -1.84814233E+01  2.91829545E-01
  28   28   13     Mg   12  --   3.36974471E+01  1.02536797E+01 -2.74046282E+00  2.80653289E-01
  29   29   16     P    15  --   2.06586603E+01  1.11218463E+01  5.44118889E-01  1.25878565E+00
  30   30   17     P    15  --   2.02741003E+01  1.10845257E+01  3.16639490E+00  1.23762253E+00
  31   31   18     P    15  --   2.01366769E+01  1.10677626E+01 -4.32582335E-01  1.23421156E+00
  32   32   18     P    15  --   2.01366769E+01  1.10677626E+01 -4.32582334E-01  1.23421156E+00
  33   33   17     P    15  --   2.02741003E+01  1.10845257E+01  3.16639490E+00  1.23762253E+00
  34   34   16     P    15  --   2.06586603E+01  1.11218463E+01  5.44118889E-01  1.25878565E+00
  35   35   19     Sb   51  --   5.95684220E+01  4.63459906E+01 -6.12279705E+00  1.18510777E+01
  36   36   19     Sb   51  --   5.95684220E+01  4.63459906E+01 -6.12279705E+00  1.18510777E+01
------------------------------------------------------------------------------------------------
  Sum                            2.66615800E+03  4.29655484E+02 -6.94555524E-12  2.12000001E+02
```

critic2 took 10.3 s, reading the grids included, with 16 threads (Intel(R) Xeon(R) Processor).

The basins hold 212.000 of the cell's 212 valence electrons, and fill 395.08 of its 395.08 Å³. An atom's charge is the valence count that the calculation gives it, less the electrons N in its basin. Its radius is that of a sphere of the basin's volume.

| Site | Atoms | Fractional position | Valence | N | Charge (e) | Volume (Å³) | Radius (Å) |
| --- | --- | --- | --- | --- | --- | --- | --- |
| Mg1 | 2 | 0.661 0.319 0.342 | 2 | 0.281 | +1.719 | 4.99 | 1.06 |
| Mg2 | 1 | 0.000 0.000 0.000 | 2 | 0.284 | +1.716 | 4.96 | 1.06 |
| Mg3 | 1 | 0.500 0.000 0.500 | 2 | 0.292 | +1.708 | 4.65 | 1.04 |
| Sb | 2 | 0.834 0.668 0.170 | 15 | 11.851 | +3.149 | 8.83 | 1.28 |
| P1 | 2 | 0.926 0.157 0.422 | 5 | 1.259 | +3.741 | 3.06 | 0.90 |
| P2 | 2 | 0.401 0.504 0.253 | 5 | 1.238 | +3.762 | 3.00 | 0.90 |
| P3 | 2 | 0.270 0.835 0.088 | 5 | 1.234 | +3.766 | 2.98 | 0.89 |
| O1 | 2 | 0.132 0.320 0.585 | 6 | 7.440 | -1.440 | 13.58 | 1.48 |
| O2 | 2 | 0.968 0.992 0.259 | 6 | 7.446 | -1.446 | 13.50 | 1.48 |
| O3 | 2 | 0.209 0.346 0.076 | 6 | 7.456 | -1.456 | 13.56 | 1.48 |
| O4 | 2 | 0.361 0.662 0.403 | 6 | 7.551 | -1.551 | 15.01 | 1.53 |
| O5 | 2 | 0.900 0.292 0.354 | 6 | 7.517 | -1.517 | 15.26 | 1.54 |
| O6 | 2 | 0.440 0.366 0.305 | 6 | 7.530 | -1.530 | 15.36 | 1.54 |
| O7 | 2 | 0.765 0.025 0.488 | 6 | 7.535 | -1.535 | 14.16 | 1.50 |
| O8 | 2 | 0.572 0.636 0.180 | 6 | 7.422 | -1.422 | 12.85 | 1.45 |
| O9 | 2 | 0.462 0.983 0.242 | 6 | 7.550 | -1.550 | 15.01 | 1.53 |
| O10 | 2 | 0.292 0.655 0.923 | 6 | 7.450 | -1.450 | 13.67 | 1.48 |
| O11 | 2 | 0.219 0.951 0.013 | 6 | 7.530 | -1.530 | 15.04 | 1.53 |
| O12 | 2 | 0.093 0.694 0.151 | 6 | 7.422 | -1.422 | 12.86 | 1.45 |

For an error bar the charges were found again in r²SCAN with lighter settings: 500 eV, a 2×2×2 mesh, a grid of 108×120×120 points and no rVV10.

```
* Integrated atomic properties
# Integrable properties 1 to 4
# Id   cp   ncp   Name  Z   mult     Volume            Pop             Lap          electrons
  1    1    1      O    8   --   9.16003567E+01  9.47261000E+00 -5.84842092E+00  7.43665676E+00
  2    2    2      O    8   --   9.12740356E+01  9.44368689E+00  2.19259214E+00  7.44506949E+00
  3    3    3      O    8   --   9.14357471E+01  9.45266029E+00 -1.99576655E+00  7.45278711E+00
  4    4    4      O    8   --   1.01359329E+02  9.58139229E+00 -4.78855993E+00  7.54588277E+00
  5    5    5      O    8   --   1.02839924E+02  9.52292575E+00  7.24275068E+00  7.51163282E+00
  6    6    6      O    8   --   1.03499025E+02  9.52050653E+00 -1.88420154E+00  7.52458291E+00
  7    7    7      O    8   --   9.51892876E+01  9.51710530E+00  9.27500382E+00  7.52827415E+00
  8    8    8      O    8   --   8.63313986E+01  9.40331163E+00  7.81990675E+00  7.41573430E+00
  9    9    9      O    8   --   1.01079893E+02  9.70825571E+00 -2.66017838E+00  7.54433943E+00
  10   10   10     O    8   --   9.24884617E+01  9.45459473E+00 -9.63867090E-03  7.44933813E+00
  11   11   9      O    8   --   1.01079893E+02  9.70825571E+00 -2.66017838E+00  7.54433943E+00
  12   12   10     O    8   --   9.24884617E+01  9.45459473E+00 -9.63867089E-03  7.44933813E+00
  13   13   11     O    8   --   1.01379437E+02  9.51714427E+00  1.10823716E+01  7.52492690E+00
  14   14   11     O    8   --   1.01379437E+02  9.51714427E+00  1.10823716E+01  7.52492690E+00
  15   15   12     O    8   --   8.64582307E+01  9.52031663E+00  1.06469686E+01  7.41678649E+00
  16   16   12     O    8   --   8.64582307E+01  9.52031663E+00  1.06469686E+01  7.41678649E+00
  17   17   3      O    8   --   9.14357471E+01  9.45266029E+00 -1.99576655E+00  7.45278711E+00
  18   18   4      O    8   --   1.01359329E+02  9.58139229E+00 -4.78855993E+00  7.54588277E+00
  19   19   1      O    8   --   9.16003567E+01  9.47261000E+00 -5.84842092E+00  7.43665676E+00
  20   20   2      O    8   --   9.12740356E+01  9.44368689E+00  2.19259214E+00  7.44506949E+00
  21   21   6      O    8   --   1.03499025E+02  9.52050653E+00 -1.88420154E+00  7.52458291E+00
  22   22   5      O    8   --   1.02839924E+02  9.52292575E+00  7.24275068E+00  7.51163282E+00
  23   23   8      O    8   --   8.63313986E+01  9.40331163E+00  7.81990675E+00  7.41573430E+00
  24   24   7      O    8   --   9.51892876E+01  9.51710530E+00  9.27500382E+00  7.52827415E+00
  25   25   13     Mg   12  --   3.38549866E+01  1.02716760E+01 -3.53472666E+00  2.81741118E-01
  26   26   14     Mg   12  --   3.36659534E+01  1.15033757E+01 -2.21167068E+01  2.85717459E-01
  27   27   15     Mg   12  --   3.15471304E+01  1.15064280E+01 -2.73844517E-01  2.93144765E-01
  28   28   13     Mg   12  --   3.38549866E+01  1.02716760E+01 -3.53472666E+00  2.81741118E-01
  29   29   16     P    15  --   2.09674097E+01  1.14227524E+01 -3.76550073E+00  1.27586166E+00
  30   30   17     P    15  --   2.05849692E+01  1.11128256E+01  3.03886511E+00  1.25514173E+00
  31   31   18     P    15  --   2.03956346E+01  1.10939631E+01 -2.70484594E+00  1.25030651E+00
  32   32   18     P    15  --   2.03956346E+01  1.10939631E+01 -2.70484594E+00  1.25030651E+00
  33   33   17     P    15  --   2.05849692E+01  1.11128256E+01  3.03886511E+00  1.25514173E+00
  34   34   16     P    15  --   2.09674097E+01  1.14227524E+01 -3.76550073E+00  1.27586166E+00
  35   35   19     Sb   51  --   5.97343308E+01  4.64374621E+01 -1.29113436E+01  1.18515057E+01
  36   36   19     Sb   51  --   5.97343308E+01  4.64374621E+01 -1.29113436E+01  1.18515057E+01
------------------------------------------------------------------------------------------------
  Sum                            2.66615800E+03  4.31916182E+02  1.48148160E-12  2.11999998E+02
```

critic2 took 2.6 s, reading the grids included, with 16 threads (AMD EPYC).

Then they were found with those settings in the hybrid HSE06.

```
       N       E                     dE             d eps       ncg     rms          rms(c)
DAV:   1    -0.306950441083E+03   -0.30695E+03   -0.26184E+00  3378   0.110E+01    0.117E+00
DAV:   2    -0.306975766669E+03   -0.25326E-01   -0.22530E-01  3498   0.316E+00    0.136E+00
DAV:   3    -0.306974066405E+03    0.17003E-02   -0.42263E-02  3218   0.125E+00    0.121E+00
DAV:   4    -0.306974489297E+03   -0.42289E-03   -0.11118E-02  2760   0.706E-01    0.935E-01
DAV:   5    -0.306974540349E+03   -0.51052E-04   -0.12310E-03  1194   0.472E-01    0.705E-01
DAV:   6    -0.306974494875E+03    0.45474E-04   -0.60093E-04  1082   0.608E-01    0.535E-01
DAV:   7    -0.306974501502E+03   -0.66268E-05   -0.62640E-04  1072   0.422E-01    0.402E-01
DAV:   8    -0.306974529811E+03   -0.28309E-04   -0.49826E-04  1054   0.544E-01    0.307E-01
DAV:   9    -0.306974569133E+03   -0.39322E-04   -0.48802E-04  1040   0.395E-01    0.231E-01
DAV:  10    -0.306974606324E+03   -0.37191E-04   -0.37031E-04  1014   0.463E-01    0.179E-01
DAV:  11    -0.306974638437E+03   -0.32112E-04   -0.31628E-04  1008   0.353E-01    0.134E-01
DAV:  12    -0.306974666831E+03   -0.28394E-04   -0.25869E-04   996   0.377E-01    0.105E-01
DAV:  13    -0.306974689423E+03   -0.22592E-04   -0.21396E-04   978   0.303E-01    0.787E-02
DAV:  14    -0.306974708663E+03   -0.19239E-04   -0.17468E-04   972   0.308E-01
   1 F= -.30697471E+03 E0= -.30697471E+03  d E =-.366870E-15
```

```
* Integrated atomic properties
# Integrable properties 1 to 4
# Id   cp   ncp   Name  Z   mult     Volume            Pop             Lap          electrons
  1    1    1      O    8   --   9.16014961E+01  9.47095877E+00 -5.72907229E+00  7.43505753E+00
  2    2    2      O    8   --   9.12716016E+01  9.44205331E+00  2.41172709E+00  7.44350591E+00
  3    3    3      O    8   --   9.14120487E+01  9.45072959E+00 -1.88591076E+00  7.45094744E+00
  4    4    4      O    8   --   1.01279338E+02  9.57709228E+00 -4.77755121E+00  7.54170946E+00
  5    5    5      O    8   --   1.02869790E+02  9.52138130E+00  7.30912827E+00  7.51011384E+00
  6    6    6      O    8   --   1.03498893E+02  9.51751529E+00 -1.78808994E+00  7.52170857E+00
  7    7    7      O    8   --   9.51754358E+01  9.51371154E+00  9.29279305E+00  7.52489109E+00
  8    8    8      O    8   --   8.63615982E+01  9.40155816E+00  7.62113689E+00  7.41398165E+00
  9    9    9      O    8   --   1.01014196E+02  9.70405071E+00 -2.49947208E+00  7.54033294E+00
  10   10   10     O    8   --   9.24736489E+01  9.45266751E+00 -4.97616406E-02  7.44748467E+00
  11   11   9      O    8   --   1.01014206E+02  9.70405127E+00 -2.49947256E+00  7.54033318E+00
  12   12   10     O    8   --   9.24736517E+01  9.45266844E+00 -4.98238222E-02  7.44748485E+00
  13   13   11     O    8   --   1.01360765E+02  9.51364490E+00  1.11563137E+01  7.52159152E+00
  14   14   11     O    8   --   1.01360780E+02  9.51364498E+00  1.11563295E+01  7.52159165E+00
  15   15   12     O    8   --   8.64908640E+01  9.51858275E+00  1.04769595E+01  7.41511979E+00
  16   16   12     O    8   --   8.64908668E+01  9.51858263E+00  1.04767811E+01  7.41512012E+00
  17   17   3      O    8   --   9.14120339E+01  9.45072972E+00 -1.88601032E+00  7.45094721E+00
  18   18   4      O    8   --   1.01279323E+02  9.57709225E+00 -4.77755194E+00  7.54170986E+00
  19   19   1      O    8   --   9.16014872E+01  9.47095904E+00 -5.72912026E+00  7.43505730E+00
  20   20   2      O    8   --   9.12716103E+01  9.44205284E+00  2.41176753E+00  7.44350588E+00
  21   21   6      O    8   --   1.03498893E+02  9.51751387E+00 -1.78810684E+00  7.52170836E+00
  22   22   5      O    8   --   1.02869843E+02  9.52138146E+00  7.30909228E+00  7.51011424E+00
  23   23   8      O    8   --   8.63615859E+01  9.40155706E+00  7.62098017E+00  7.41398111E+00
  24   24   7      O    8   --   9.51754759E+01  9.51371146E+00  9.29279500E+00  7.52489170E+00
  25   25   13     Mg   12  --   3.39879461E+01  1.02772356E+01 -3.35592518E+00  2.86753405E-01
  26   26   14     Mg   12  --   3.37947028E+01  1.15088020E+01 -2.25448981E+01  2.90626890E-01
  27   27   15     Mg   12  --   3.16619828E+01  1.15126412E+01 -8.31565690E-01  2.98717446E-01
  28   28   13     Mg   12  --   3.39879454E+01  1.02772357E+01 -3.35593885E+00  2.86753547E-01
  29   29   16     P    15  --   2.09918289E+01  1.14334563E+01 -3.88875913E+00  1.28648309E+00
  30   30   17     P    15  --   2.06380598E+01  1.11247345E+01  2.87777324E+00  1.26693839E+00
  31   31   18     P    15  --   2.04535806E+01  1.11060358E+01 -2.75672455E+00  1.26226626E+00
  32   32   18     P    15  --   2.04535617E+01  1.11060339E+01 -2.75672767E+00  1.26226501E+00
  33   33   17     P    15  --   2.06380507E+01  1.11247344E+01  2.87779687E+00  1.26693841E+00
  34   34   16     P    15  --   2.09918247E+01  1.14334566E+01 -3.88873746E+00  1.28648275E+00
  35   35   19     Sb   51  --   5.94695419E+01  4.64219909E+01 -1.27261193E+01  1.18364423E+01
  36   36   19     Sb   51  --   5.94695427E+01  4.64219585E+01 -1.27260347E+01  1.18364409E+01
------------------------------------------------------------------------------------------------
  Sum                            2.66615800E+03  4.31916207E+02  4.81392703E-12  2.11999998E+02
```

The error bar is the root of the sum of the squares of the two changes in each element's mean. It covers the settings and the choice between these two functionals, and not the choice of how to divide space.

| Element | First run (e) | Lighter settings (e) | HSE06 (e) | ± |
| --- | --- | --- | --- | --- |
| Mg | +1.716 | +1.714 | +1.709 | 0.005 |
| Sb | +3.149 | +3.149 | +3.164 | 0.015 |
| P | +3.756 | +3.740 | +3.728 | 0.020 |
| O | -1.487 | -1.483 | -1.481 | 0.005 |

Hirshfeld's rule divides space otherwise. It shares the density at each point among the atoms in proportion to their free, neutral densities, and usually gives smaller charges. Here it was applied to the smooth valence density of the first run.

```
* Integrated atomic properties
# Integrable properties 1 to 4
# Id   cp   ncp   Name  Z   mult     Volume            Pop             Lap          electrons
  1    1    1      O    8   --   5.46310053E+01  8.25516284E+00 -2.84392269E+00  6.20540292E+00
  2    2    2      O    8   --   5.41391630E+01  8.22110392E+00 -2.86174199E+00  6.20600873E+00
  3    3    3      O    8   --   5.41375649E+01  8.27803699E+00 -2.87016810E+00  6.21232584E+00
  4    4    4      O    8   --   5.76302124E+01  8.30112320E+00 -2.77729187E+00  6.23378475E+00
  5    5    5      O    8   --   6.16651296E+01  8.30477924E+00 -2.49051115E+00  6.26066308E+00
  6    6    6      O    8   --   6.13186734E+01  8.30528633E+00 -2.52141540E+00  6.26427350E+00
  7    7    7      O    8   --   5.85256580E+01  8.31024092E+00 -2.51433809E+00  6.27478394E+00
  8    8    8      O    8   --   5.49072325E+01  8.24275216E+00 -2.64853209E+00  6.22482210E+00
  9    9    9      O    8   --   5.76208380E+01  8.28257860E+00 -2.77405341E+00  6.23421775E+00
  10   10   10     O    8   --   5.46376228E+01  8.25494148E+00 -2.85146124E+00  6.21177073E+00
  11   11   9      O    8   --   5.76208380E+01  8.28257860E+00 -2.77405341E+00  6.23421775E+00
  12   12   10     O    8   --   5.46376228E+01  8.25494148E+00 -2.85146124E+00  6.21177073E+00
  13   13   11     O    8   --   6.07193116E+01  8.31498392E+00 -2.49052046E+00  6.26792796E+00
  14   14   11     O    8   --   6.07193116E+01  8.31498392E+00 -2.49052046E+00  6.26792796E+00
  15   15   12     O    8   --   5.48926949E+01  8.23913493E+00 -2.65265735E+00  6.22512951E+00
  16   16   12     O    8   --   5.48926949E+01  8.23913493E+00 -2.65265735E+00  6.22512951E+00
  17   17   3      O    8   --   5.41375649E+01  8.27803699E+00 -2.87016810E+00  6.21232584E+00
  18   18   4      O    8   --   5.76302124E+01  8.30112320E+00 -2.77729187E+00  6.23378475E+00
  19   19   1      O    8   --   5.46310053E+01  8.25516284E+00 -2.84392269E+00  6.20540292E+00
  20   20   2      O    8   --   5.41391630E+01  8.22110392E+00 -2.86174199E+00  6.20600873E+00
  21   21   6      O    8   --   6.13186734E+01  8.30528633E+00 -2.52141540E+00  6.26427350E+00
  22   22   5      O    8   --   6.16651296E+01  8.30477924E+00 -2.49051115E+00  6.26066308E+00
  23   23   8      O    8   --   5.49072325E+01  8.24275216E+00 -2.64853209E+00  6.22482210E+00
  24   24   7      O    8   --   5.85256580E+01  8.31024092E+00 -2.51433809E+00  6.27478394E+00
  25   25   13     Mg   12  --   1.08516238E+02  1.16132190E+01  4.05796540E+00  1.67781984E+00
  26   26   14     Mg   12  --   1.07123796E+02  1.21644753E+01  4.07765787E+00  1.69442344E+00
  27   27   15     Mg   12  --   9.90503147E+01  1.21985974E+01  4.13579614E+00  1.73068546E+00
  28   28   13     Mg   12  --   1.08516238E+02  1.16132190E+01  4.05796540E+00  1.67781984E+00
  29   29   16     P    15  --   9.99750691E+01  1.43850617E+01  5.97979271E+00  4.55106066E+00
  30   30   17     P    15  --   1.01811620E+02  1.43541743E+01  6.04905221E+00  4.53692568E+00
  31   31   18     P    15  --   1.01346569E+02  1.43404416E+01  6.05224820E+00  4.53662547E+00
  32   32   18     P    15  --   1.01346569E+02  1.43404416E+01  6.05224820E+00  4.53662547E+00
  33   33   17     P    15  --   1.01811620E+02  1.43541743E+01  6.04905221E+00  4.53692568E+00
  34   34   16     P    15  --   9.99750691E+01  1.43850617E+01  5.97979271E+00  4.55106066E+00
  35   35   19     Sb   51  --   1.33517342E+02  4.86431847E+01  6.05082829E+00  1.41639034E+01
  36   36   19     Sb   51  --   1.33517342E+02  4.86431847E+01  6.05082829E+00  1.41639034E+01
------------------------------------------------------------------------------------------------
  Sum                            2.66615800E+03  4.29655484E+02  4.59836613E-11  2.12000001E+02
```

critic2 took 28.3 s, reading the grids included, with 16 threads (Intel(R) Xeon(R) Processor).

| Element | Valence | Mean N | Hirshfeld charge (e) | Bader charge (e) |
| --- | --- | --- | --- | --- |
| Mg | 2 | 1.695 | +0.305 | +1.716 |
| Sb | 15 | 14.164 | +0.836 | +3.149 |
| P | 5 | 4.542 | +0.458 | +3.756 |
| O | 6 | 6.235 | -0.235 | -1.487 |

The nominal charges are oxidation states that were assumed with the composition, and not calculated, so they need not be this structure's. Against them the mean Bader charges are Mg +1.72 for +2 (86%), Sb +3.15 for +5 (63%), P +3.76 for +5 (75%) and O -1.49 for -2 (74%).

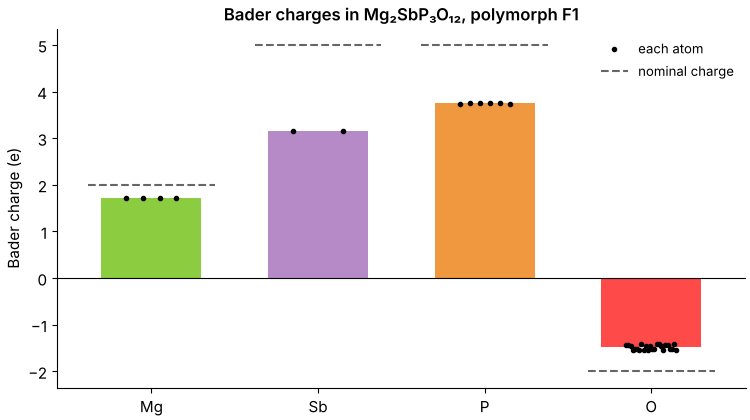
The Bader charge of each atom (dots) and each element's mean (bars), with the assumed nominal charges (dashed).

Neighbours are pairs with no third atom in the sphere that they span, and within 1.2 times either atom's nearest distance, with each distance scaled by the two covalent radii. A contact with under a fifth of the density of the densest one between the same elements is left out, as is one whose line dips twice. Along each pair's straight line the density of all electrons was interpolated, and its least value found. That lies close to the bond critical point of an unbent bond. It is low where closed shells touch, and higher where electrons are shared. Its place divides the distance into two radii.

| Pair | Distance (Å) | In the cell | Least density (e/Å³) | First radius (Å) | Second radius (Å) |
| --- | --- | --- | --- | --- | --- |
| P2–O6 | 1.483 | 2 | 1.700 | 0.61 | 0.87 |
| P3–O11 | 1.483 | 2 | 1.699 | 0.61 | 0.87 |
| P1–O7 | 1.484 | 2 | 1.701 | 0.61 | 0.88 |
| P1–O5 | 1.485 | 2 | 1.696 | 0.61 | 0.88 |
| P2–O4 | 1.514 | 2 | 1.594 | 0.62 | 0.89 |
| P3–O9 | 1.514 | 2 | 1.595 | 0.62 | 0.89 |
| P2–O8 | 1.567 | 2 | 1.380 | 0.63 | 0.94 |
| P3–O12 | 1.568 | 2 | 1.374 | 0.63 | 0.94 |
| P3–O10 | 1.601 | 2 | 1.281 | 0.64 | 0.96 |
| P2–O3 | 1.608 | 2 | 1.263 | 0.64 | 0.96 |
| P1–O1 | 1.609 | 2 | 1.264 | 0.64 | 0.97 |
| P1–O2 | 1.614 | 2 | 1.248 | 0.65 | 0.97 |
| Sb–O8 | 1.946 | 2 | 0.895 | 0.99 | 0.95 |
| Sb–O12 | 1.949 | 2 | 0.888 | 1.01 | 0.94 |
| Sb–O1 | 2.000 | 2 | 0.803 | 1.02 | 0.98 |
| Sb–O10 | 2.001 | 2 | 0.790 | 1.02 | 0.98 |
| Sb–O2 | 2.013 | 2 | 0.783 | 1.01 | 1.01 |
| Sb–O3 | 2.019 | 2 | 0.759 | 1.03 | 0.99 |
| Mg2–O11 | 1.933 | 2 | 0.376 | 0.85 | 1.08 |
| Mg1–O6 | 1.970 | 2 | 0.336 | 0.87 | 1.10 |
| Mg1–O5 | 1.983 | 2 | 0.331 | 0.87 | 1.11 |
| Mg3–O7 | 1.988 | 2 | 0.322 | 0.87 | 1.11 |
| Mg1–O4 | 2.078 | 2 | 0.255 | 0.89 | 1.18 |
| Mg1–O9 | 2.088 | 2 | 0.248 | 0.90 | 1.19 |
| Mg3–O9 | 2.095 | 2 | 0.240 | 0.90 | 1.19 |
| Mg3–O4 | 2.097 | 2 | 0.239 | 0.90 | 1.20 |
| Mg2–O2 | 2.194 | 2 | 0.188 | 0.94 | 1.25 |
| Mg2–O3 | 2.195 | 2 | 0.188 | 0.94 | 1.25 |
| Mg1–O1 | 2.291 | 2 | 0.145 | 0.99 | 1.31 |
| Mg1–O10 | 2.314 | 2 | 0.136 | 0.97 | 1.34 |

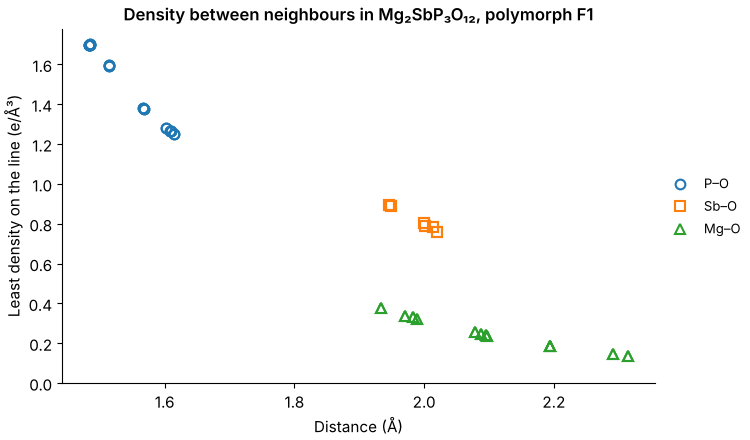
The least electron density on the straight line between each pair of neighbours, against their distance.

This is the density in e/Å³ along the densest contact of each pair of elements, against the share of the way from the first atom to the second.

| Share | P–O, 1.48 Å | Sb–O, 1.95 Å | Mg–O, 1.93 Å |
| --- | --- | --- | --- |
| 0.15 | 47.1 | 38.3 | 19.5 |
| 0.20 | 19.3 | 25.2 | 8.52 |
| 0.25 | 7.56 | 13.9 | 3.54 |
| 0.30 | 3.33 | 6.62 | 1.49 |
| 0.35 | 2 | 3.11 | 0.698 |
| 0.40 | 1.71 | 1.63 | 0.423 |
| 0.45 | 1.78 | 1.06 | 0.378 |
| 0.50 | 2.01 | 0.9 | 0.456 |
| 0.55 | 2.35 | 0.948 | 0.635 |
| 0.60 | 2.81 | 1.18 | 0.942 |
| 0.65 | 3.42 | 1.59 | 1.44 |
| 0.70 | 4.2 | 2.24 | 2.19 |
| 0.75 | 5.14 | 3.23 | 3.34 |
| 0.80 | 6.29 | 4.58 | 4.91 |
| 0.85 | 9.28 | 6.28 | 6.86 |

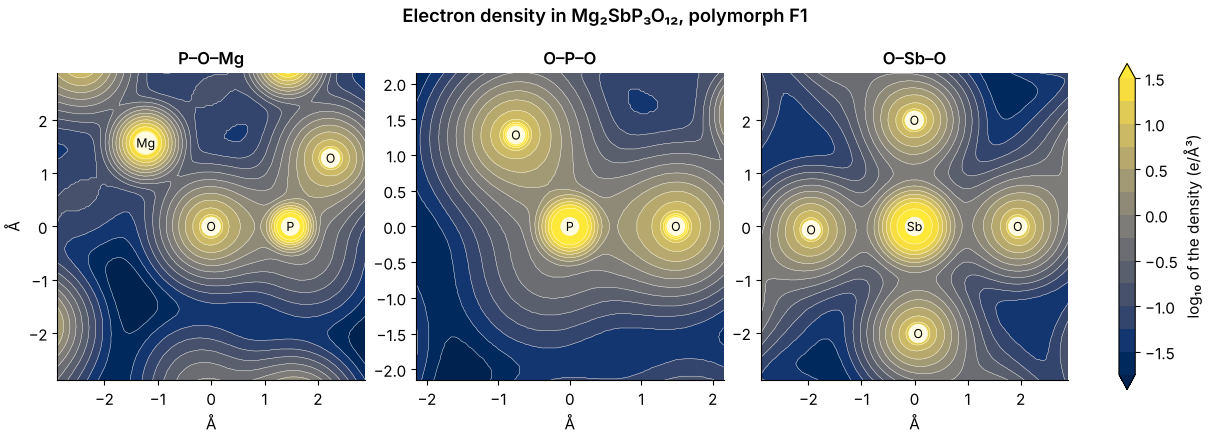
The density of all electrons in planes through P–O–Mg, O–P–O and O–Sb–O, with contours a quarter of a decade apart. Atoms within 0.35 Å of a plane are labelled.

The electron localisation function, ELF, is near 1 where electrons pair, 0.5 in a uniform gas, and near 0 between closed shells. It was found from the smooth valence orbitals on a grid of 48×48×50 points, so it is only qualitative near a nucleus, and means nothing inside the cores. These are its values along the same lines.

| Share | P–O | Sb–O | Mg–O |
| --- | --- | --- | --- |
| 0.25 | 0.29 | 0.05 | 0.08 |
| 0.30 | 0.50 | 0.12 | 0.20 |
| 0.35 | 0.66 | 0.20 | 0.37 |
| 0.40 | 0.75 | 0.27 | 0.55 |
| 0.45 | 0.81 | 0.31 | 0.67 |
| 0.50 | 0.83 | 0.38 | 0.75 |
| 0.55 | 0.84 | 0.52 | 0.82 |
| 0.60 | 0.83 | 0.68 | 0.86 |
| 0.65 | 0.80 | 0.79 | 0.87 |
| 0.70 | 0.74 | 0.82 | 0.87 |
| 0.75 | 0.64 | 0.79 | 0.84 |

| Pair | Mean ELF where the density is least |
| --- | --- |
| P–O | 0.79 |
| Sb–O | 0.39 |
| Mg–O | 0.57 |

Only the outer shell of Mg counts in this ELF, which raises it beside that element even where a bond is ionic. A high value there doesn't show covalent bonding.

Its maxima above 0.6 that lie over 0.45 Å from every nucleus mark bonding pairs, lone pairs, or the closed outer shell of an anion or a cation. One this close to a heavy atom can lie inside its core. In a void with almost no density the function is unreliable. Those over 0.5 Å beyond the nearest atom's covalent radius aren't listed. This is the highest beside each site.

| Nearest site | ELF | Fractional position | Distance (Å) | Next nearest | Its distance (Å) |
| --- | --- | --- | --- | --- | --- |
| O1 | 0.89 | 0.188 0.417 0.600 | 0.62 | Mg1 | 1.67 |
| O12 | 0.89 | 0.125 0.667 0.200 | 0.63 | P3 | 1.88 |
| O8 | 0.89 | 0.542 0.646 0.120 | 0.60 | P2 | 1.89 |
| O3 | 0.89 | 0.854 0.750 0.940 | 0.63 | Mg2 | 1.57 |
| O2 | 0.89 | 0.000 0.979 0.800 | 0.63 | Mg2 | 1.60 |
| O10 | 0.89 | 0.375 0.688 0.920 | 0.58 | P3 | 1.89 |
| O9 | 0.88 | 0.479 0.958 0.300 | 0.62 | Mg3 | 1.54 |
| O5 | 0.87 | 0.042 0.667 0.680 | 0.58 | P1 | 1.84 |
| O6 | 0.87 | 0.521 0.688 0.740 | 0.64 | Mg1 | 1.53 |
| O7 | 0.87 | 0.688 0.021 0.500 | 0.60 | Mg3 | 1.39 |
| O4 | 0.87 | 0.688 0.312 0.620 | 0.57 | P2 | 1.84 |
| O11 | 0.87 | 0.708 0.979 0.000 | 0.63 | P3 | 1.84 |

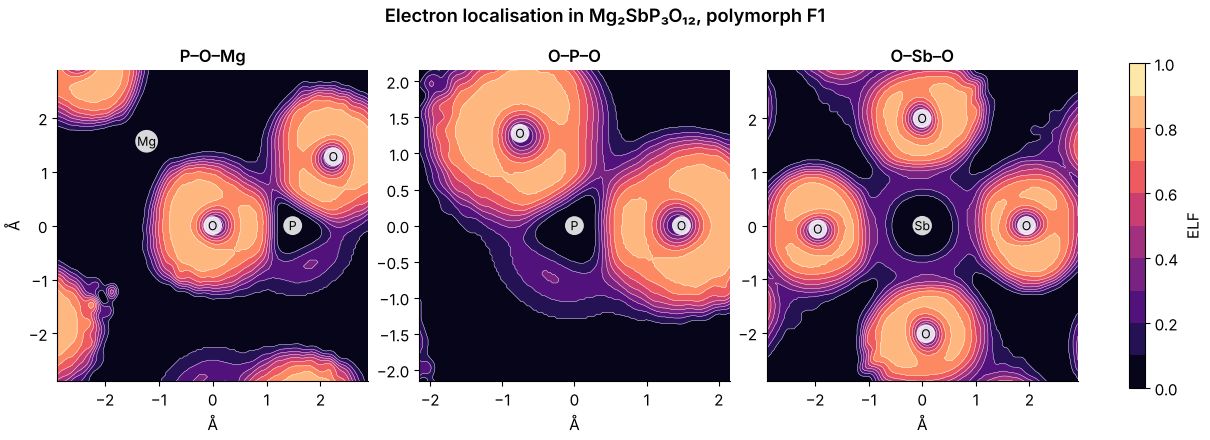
The electron localisation function of the valence electrons in planes through P–O–Mg, O–P–O and O–Sb–O. Atoms within 0.35 Å of a plane are labelled, and values inside their cores mean nothing. Any specks or ragged edges where the density is low are numerical noise.

VASP averages an electron's electrostatic energy in the smooth density over a small sphere round each nucleus. Between atoms of one element, a lower energy tends to bind the core electrons more tightly. It isn't a core level, which also feels exchange and correlation, and the true shape of the atom's own shells inside its sphere. So calculated core levels can split by more or less. These are VASP's values in eV, with the atoms in order of atomic number.

```
 average (electrostatic) potential at core
       1-120.3744       2-120.4105       3-120.3837       4-119.0623       5-118.5313
       6-118.6049       7-118.4849       8-120.1205       9-119.0547      10-120.3481
      11-119.0547      12-120.3481      13-118.6214      14-118.6214      15-120.1186
      16-120.1186      17-120.3837      18-119.0623      19-120.3744      20-120.4105
      21-118.6049      22-118.5313      23-120.1205      24-118.4849      25 -38.1886
      26 -38.4738      27 -37.5509      28 -38.1886      29-134.6769      30-134.8845
      31-134.8788      32-134.8788      33-134.8845      34-134.6769      35 -89.6000
      36 -89.6000
```

| Site | Energy at the core (eV) | Below the element's mean (eV) | Madelung potential of the Bader charges (V) | Of the nominal charges (V) |
| --- | --- | --- | --- | --- |
| Mg1 | -38.189 | +0.09 | -21.64 | -27.27 |
| Mg2 | -38.474 | +0.37 | -20.93 | -25.96 |
| Mg3 | -37.551 | -0.55 | -22.50 | -28.39 |
| Sb | -89.600 | 0.00 | -31.56 | -47.51 |
| P1 | -134.677 | -0.14 | -44.43 | -59.42 |
| P2 | -134.885 | +0.07 | -44.84 | -59.78 |
| P3 | -134.879 | +0.07 | -44.91 | -59.85 |
| O1 | -120.374 | +0.86 | +22.17 | +31.33 |
| O2 | -120.410 | +0.90 | +22.37 | +31.51 |
| O3 | -120.384 | +0.87 | +22.33 | +31.24 |
| O4 | -119.062 | -0.45 | +22.02 | +27.54 |
| O5 | -118.531 | -0.98 | +20.89 | +26.61 |
| O6 | -118.605 | -0.90 | +21.72 | +27.67 |
| O7 | -118.485 | -1.02 | +22.10 | +28.85 |
| O8 | -120.121 | +0.61 | +22.30 | +32.33 |
| O9 | -119.055 | -0.45 | +22.03 | +27.55 |
| O10 | -120.348 | +0.84 | +22.16 | +31.11 |
| O11 | -118.621 | -0.89 | +21.77 | +27.80 |
| O12 | -120.119 | +0.61 | +22.30 | +32.29 |

The Madelung potentials are Ewald sums over point charges at the other nuclei. A higher one binds electrons more tightly, but it leaves out the atom's own charge and the shapes of its neighbours, so it need not follow small shifts. Their energy, E = ½ Σ qV, is -29.74 eV per atom with the Bader charges and -54.26 with the nominal ones.
